# Raman spectrum: Mg5Zn8Sn5O4F28, polymorph F1

The nominal charges in Mg5Zn8Sn5O4F28 are Mg +2, Zn +2, Sn +2, O -2 and F -1.

The state of this polymorph that was run is F1-1.

## The Raman tensors

A vibration scatters light if it changes the polarisability. The modes are from r²SCAN+rVV10. Third-order perturbation theory in r²SCAN, in our DFT code, gives how a shift of each atom changes the cell's polarisability. It bounds its own error by the change between its k-meshes and by a sum rule.

It returned these slopes of the polarisability in Å², for a shift of each atom along each axis, and 0.338 Å² as the bound on any one's error. They were then made to sum to zero over the atoms, and averaged over the symmetry.

| Atom | Shift | xx | yy | zz | yz | xz | xy |
| --- | --- | --- | --- | --- | --- | --- | --- |
| O1 | x | 0.5739 | -0.4591 | -0.0453 | 0.4386 | -0.3423 | -0.4147 |
| O1 | y | -0.2241 | -0.5545 | -0.3375 | 0.1808 | -0.0357 | 0.1418 |
| O1 | z | 0.4379 | 0.6205 | 0.3228 | 0.1464 | -0.3853 | -0.0779 |
| O2 | x | 1.4751 | 0.8569 | 6.6162 | 2.7368 | 0.3646 | 0.2971 |
| O2 | y | -1.1697 | -3.4032 | -6.4628 | -3.0876 | -0.1684 | 0.3163 |
| O2 | z | -0.9815 | -2.3489 | -2.8748 | -1.4882 | 0.4634 | 0.3694 |
| O3 | x | -1.3098 | 0.3824 | 0.9000 | 0.2701 | -0.8073 | 0.1961 |
| O3 | y | 0.1964 | -0.5797 | 0.9769 | 0.0800 | 0.4209 | 0.1241 |
| O3 | z | -1.1755 | -0.5532 | -2.3034 | 0.8963 | -0.0707 | 0.3716 |
| O4 | x | 1.0335 | 1.0865 | -0.0033 | -0.0664 | 0.2782 | -0.0692 |
| O4 | y | -0.2149 | -0.1227 | 2.7394 | 1.1445 | 0.0142 | 0.2586 |
| O4 | z | 1.0123 | 0.4053 | -0.2517 | -0.1099 | -0.2427 | 0.1342 |
| F1 | x | 1.0706 | 0.0299 | 0.1715 | -0.1638 | -0.2435 | 0.1188 |
| F1 | y | -0.1813 | -0.1041 | -1.4210 | -0.4246 | -0.2876 | -0.1205 |
| F1 | z | -0.3598 | -0.4938 | -0.3604 | -0.1670 | 0.2586 | -0.0177 |
| F2 | x | 1.6861 | 0.3178 | -0.4445 | -0.1398 | 0.2178 | 0.2313 |
| F2 | y | 0.2034 | -0.7696 | -0.9412 | -0.7299 | 0.1349 | 0.1951 |
| F2 | z | 0.8744 | -0.1921 | -0.0109 | -0.1561 | -0.0086 | 0.0650 |
| F3 | x | -1.4464 | -1.2076 | -1.2992 | -0.0114 | 0.3560 | -0.0506 |
| F3 | y | 0.0366 | 0.1063 | 0.0055 | 0.2584 | -0.0464 | -0.5626 |
| F3 | z | 1.1852 | 0.7542 | 1.6635 | 0.4314 | -0.9594 | 0.0293 |
| F4 | x | -0.0657 | -0.1925 | -0.4095 | 0.1678 | -0.0168 | -0.1001 |
| F4 | y | -0.5641 | -0.7921 | -0.7628 | -0.4028 | 0.1955 | 0.1928 |
| F4 | z | 0.0708 | -0.0648 | 0.2011 | -0.4629 | 0.0645 | 0.1428 |
| F5 | x | -0.2196 | -0.1870 | -0.1240 | 0.0306 | -0.0862 | 0.0927 |
| F5 | y | 0.5264 | 0.4910 | 0.1312 | -0.0667 | 0.0292 | -0.1602 |
| F5 | z | -0.7664 | -1.6605 | 0.0917 | -0.3618 | -0.0540 | 0.1382 |
| F6 | x | -0.2067 | -0.2946 | -0.1783 | 0.0299 | 0.0921 | -0.1065 |
| F6 | y | 0.1018 | 0.2104 | -0.1904 | 0.1976 | -0.2217 | -0.0025 |
| F6 | z | 0.0240 | -0.2890 | -0.0767 | -0.3898 | -0.0170 | -0.0584 |
| F7 | x | -0.0163 | -0.3320 | -0.1680 | 0.0792 | -0.0670 | 0.0884 |
| F7 | y | 0.0124 | -0.3268 | 0.2733 | -0.1263 | 0.1034 | -0.0720 |
| F7 | z | -0.1408 | -0.7632 | -0.6281 | 0.1556 | -0.0614 | 0.1324 |
| F8 | x | 0.2900 | 0.2144 | 0.2476 | -0.0263 | -0.1762 | 0.0415 |
| F8 | y | -0.1430 | 1.2206 | 0.1971 | 0.1342 | 0.0838 | -0.2733 |
| F8 | z | -0.3753 | 0.1685 | -0.2133 | 0.1571 | 0.0264 | 0.0516 |
| F9 | x | 1.4187 | 0.3249 | -0.7165 | -0.3919 | 0.1683 | -0.7790 |
| F9 | y | -0.8022 | -4.2192 | -0.3147 | 0.8661 | -0.0324 | 0.8409 |
| F9 | z | 0.2316 | 0.5856 | -0.8056 | -1.0683 | 0.2154 | -0.2029 |
| F10 | x | -0.2584 | 0.8568 | 4.6309 | 1.9368 | 0.2887 | 0.1266 |
| F10 | y | -0.7352 | -0.4135 | -2.7776 | -0.7490 | 0.1523 | 0.2688 |
| F10 | z | 0.4546 | 0.8730 | 2.7121 | 0.6710 | 0.5109 | 0.0601 |
| F11 | x | -0.0865 | 0.2437 | 0.1471 | -0.0799 | -0.0115 | -0.1543 |
| F11 | y | -0.0715 | 0.1431 | -0.3955 | -0.0328 | -0.0701 | 0.0064 |
| F11 | z | -0.0722 | 0.1030 | 0.1387 | -0.3941 | -0.0047 | -0.0868 |
| F12 | x | -0.8095 | -0.1357 | -0.7066 | 0.0907 | -0.3824 | -0.2005 |
| F12 | y | -0.0744 | -0.5291 | 0.0800 | 0.1111 | -0.0727 | 0.0422 |
| F12 | z | -0.1946 | 0.2507 | -0.8268 | -0.1880 | -0.3045 | -0.2004 |
| F13 | x | -1.0619 | -0.1051 | 0.0151 | 0.1770 | -0.4055 | 0.0200 |
| F13 | y | 1.1603 | 0.3620 | 1.4664 | 0.3543 | 0.2906 | 0.0061 |
| F13 | z | -0.6389 | 0.0998 | 0.1728 | 0.2265 | -0.2772 | -0.0738 |
| F14 | x | -1.0476 | -1.6152 | -1.8293 | -0.7222 | 0.2245 | -0.2481 |
| F14 | y | -0.6501 | -2.1714 | -1.1974 | -0.7714 | -0.1880 | 0.2055 |
| F14 | z | 0.5329 | 0.6459 | 0.2273 | -0.2622 | 0.2741 | -0.1233 |
| F15 | x | 0.2798 | 0.3652 | 0.1465 | 0.0177 | 0.0824 | -0.0640 |
| F15 | y | -0.1146 | 0.3101 | -0.0172 | -0.0754 | 0.0803 | 0.0020 |
| F15 | z | 0.9084 | 0.0369 | -0.6497 | -0.0550 | -0.2279 | 0.5215 |
| F16 | x | 0.2652 | 0.3156 | 0.4581 | 0.1788 | -0.1693 | 0.3693 |
| F16 | y | 0.2218 | -0.0789 | -0.0912 | -0.0322 | 0.1684 | 0.5140 |
| F16 | z | -0.1887 | -0.0904 | -0.3384 | -0.0991 | 0.3799 | 0.1667 |
| F17 | x | 0.7634 | 0.9642 | 1.2483 | 0.0362 | 0.2689 | -0.0322 |
| F17 | y | -0.1378 | 0.4542 | 0.1544 | 0.2922 | -0.0589 | -0.1729 |
| F17 | z | 0.4424 | 0.7777 | 1.4465 | 0.8356 | 0.2584 | -0.1677 |
| F18 | x | 2.0473 | 0.4718 | 1.4340 | 0.4260 | -0.0411 | -0.1035 |
| F18 | y | 0.0419 | -0.2282 | 0.4788 | 0.5419 | -0.2527 | 0.4485 |
| F18 | z | -0.5520 | 0.0168 | 0.5459 | 0.1925 | -0.3411 | -0.0562 |
| F19 | x | 0.2485 | 0.2944 | 0.1299 | -0.0253 | 0.1611 | 0.1362 |
| F19 | y | 0.2328 | 0.2552 | 0.0866 | 0.1374 | -0.0309 | -0.0775 |
| F19 | z | 0.1312 | 0.0653 | 0.4867 | -0.2772 | -0.3238 | -0.4650 |
| F20 | x | 0.7588 | 2.4854 | 0.8676 | 0.3611 | -0.2805 | 0.0156 |
| F20 | y | -0.2034 | 0.4975 | 0.3726 | -0.2182 | 0.0893 | 0.7098 |
| F20 | z | -0.6416 | 0.1147 | 0.1997 | -0.1932 | 0.5068 | 0.6251 |
| F21 | x | -2.7053 | -0.6347 | -0.8735 | 0.0962 | -0.1681 | 1.0234 |
| F21 | y | -0.4341 | 0.8875 | -0.0028 | 0.2680 | -0.2105 | 0.0418 |
| F21 | z | 0.4468 | 1.7513 | -0.5158 | 0.0382 | -0.2876 | -0.6014 |
| F22 | x | -2.1484 | -2.1734 | -0.8464 | -0.2717 | -0.0006 | -0.3770 |
| F22 | y | -0.1335 | -0.5875 | -0.4123 | -0.2785 | -0.0780 | -0.3191 |
| F22 | z | -0.4574 | -0.2283 | -0.8278 | -0.0434 | -0.7634 | -0.1958 |
| F23 | x | 0.4872 | -0.0777 | -2.1417 | -0.5276 | -0.6337 | -0.0342 |
| F23 | y | 0.0509 | 0.0117 | 2.7252 | 0.8364 | -0.1154 | -0.0797 |
| F23 | z | -0.4531 | 0.1893 | -1.0171 | 1.0282 | -0.9443 | 0.0774 |
| F24 | x | -0.0578 | -0.7199 | -1.6667 | -0.6123 | 0.3899 | 0.0513 |
| F24 | y | -0.2103 | 0.6429 | 2.2415 | 1.0586 | 0.1111 | -0.1936 |
| F24 | z | 0.7534 | 1.5937 | 0.8074 | 0.1018 | -0.1759 | -0.4155 |
| F25 | x | 0.1747 | 1.2387 | -0.5107 | 0.0962 | 0.1373 | -0.3431 |
| F25 | y | -0.0736 | -0.1118 | 0.1576 | 0.3128 | -0.1497 | -0.1426 |
| F25 | z | -0.5555 | -0.2479 | 1.0388 | -0.1186 | -0.2772 | -0.4675 |
| F26 | x | -0.4627 | 0.0301 | 0.0707 | -0.1687 | -0.0102 | -0.0727 |
| F26 | y | 0.8701 | -1.1083 | -0.2085 | -0.0238 | -0.4113 | 0.1407 |
| F26 | z | -0.2938 | -0.0863 | -0.3289 | 0.1649 | 0.1129 | -0.1474 |
| F27 | x | -1.4644 | -2.7443 | -0.9942 | -0.5511 | 0.4247 | 0.1594 |
| F27 | y | 0.3623 | 0.1417 | 0.2881 | -0.1163 | -0.2154 | -0.3926 |
| F27 | z | 0.6899 | -0.1665 | 1.2430 | 0.3114 | -0.8383 | -0.1457 |
| F28 | x | 0.0092 | 0.2731 | 0.2769 | -0.1773 | 0.1429 | -0.0127 |
| F28 | y | -0.2147 | -0.8132 | -0.2102 | -0.1467 | 0.0864 | -0.1289 |
| F28 | z | 0.1030 | -0.3524 | -0.0255 | 0.2604 | -0.2302 | -0.0582 |
| Mg1 | x | -0.1834 | 0.3847 | -0.4393 | -0.3015 | 0.1916 | -0.2775 |
| Mg1 | y | -0.6935 | -0.6935 | 0.5921 | 0.1262 | -0.3599 | 0.1133 |
| Mg1 | z | -0.4502 | 0.1459 | -0.7040 | -0.0432 | 0.1547 | 0.0899 |
| Mg2 | x | 0.2141 | -0.2795 | 0.2610 | 0.2086 | 0.1025 | 0.1715 |
| Mg2 | y | -0.3848 | -0.4600 | 0.3298 | 0.3735 | 0.2225 | 0.1111 |
| Mg2 | z | 0.1201 | 0.4089 | 0.4201 | 0.1261 | 0.1653 | -0.0833 |
| Mg3 | x | -0.0661 | 0.2128 | 0.0731 | -0.0611 | -0.2318 | -0.2194 |
| Mg3 | y | -0.2236 | 0.6878 | -0.3569 | 0.0244 | -0.0271 | -0.1494 |
| Mg3 | z | 0.2079 | 0.4527 | -0.2828 | -0.2024 | 0.0357 | -0.0029 |
| Mg4 | x | -0.1619 | -0.2768 | -0.6549 | -0.1502 | 0.5424 | -0.5242 |
| Mg4 | y | 0.1078 | -0.5113 | -0.3136 | -0.4610 | 0.0563 | -0.0513 |
| Mg4 | z | -0.0892 | -0.9883 | 0.2534 | 0.6637 | 0.1406 | 0.3667 |
| Mg5 | x | 0.0743 | -0.2720 | 0.5725 | 0.1280 | -0.1671 | 0.3258 |
| Mg5 | y | 0.5280 | -0.2269 | -0.5517 | -0.1294 | 0.1428 | 0.2539 |
| Mg5 | z | -0.4313 | -0.1386 | 0.4444 | -0.2429 | 0.0739 | -0.0709 |
| Zn1 | x | -0.4060 | 0.0797 | -0.1692 | 0.0637 | 0.3578 | 0.5120 |
| Zn1 | y | 0.6502 | 0.5201 | 0.3160 | 0.3005 | -0.3414 | -0.1126 |
| Zn1 | z | -0.2616 | 1.1445 | -0.1944 | -0.3822 | -0.0843 | -0.2590 |
| Zn2 | x | 0.6528 | 1.4047 | 0.5799 | 0.3291 | 0.0316 | -0.4431 |
| Zn2 | y | -1.0407 | -0.9002 | -0.1504 | 0.4935 | 0.1929 | 0.2278 |
| Zn2 | z | 1.3630 | 2.1015 | 2.0910 | 0.9480 | 0.0715 | -0.2203 |
| Zn3 | x | 1.7823 | 0.5580 | 0.2591 | 0.1160 | -0.2714 | -0.5502 |
| Zn3 | y | 0.7961 | 1.1099 | 1.2726 | 0.5814 | 0.1480 | -0.2371 |
| Zn3 | z | 0.1827 | 0.5918 | 1.8200 | 0.4854 | 0.1817 | 0.1708 |
| Zn4 | x | -1.8924 | -0.4185 | -1.2863 | -0.3297 | 0.3464 | -0.0328 |
| Zn4 | y | 0.4371 | 0.0215 | -0.0383 | -0.3778 | -0.1218 | -0.2571 |
| Zn4 | z | -0.6373 | -0.6906 | -1.5703 | -0.6247 | -0.1265 | -0.0128 |
| Zn5 | x | 0.3621 | -0.9659 | -0.2109 | 0.2005 | -0.0555 | -0.8340 |
| Zn5 | y | 0.7526 | 4.9523 | 0.6926 | 1.1191 | 0.2862 | -0.3969 |
| Zn5 | z | 0.1413 | 1.0648 | -0.6199 | -0.0707 | 0.2033 | -0.0453 |
| Zn6 | x | -0.7734 | -2.0665 | -1.2629 | -0.4013 | 0.0606 | 0.8796 |
| Zn6 | y | -1.0556 | -3.8577 | -1.2103 | -0.3945 | 0.0921 | -0.7056 |
| Zn6 | z | -0.0321 | -0.0813 | 1.1155 | 0.0698 | 0.2119 | 0.0118 |
| Zn7 | x | 0.0662 | -0.3345 | 0.0886 | 0.2109 | -0.3220 | 0.4966 |
| Zn7 | y | -1.4538 | -1.4786 | -0.5321 | -0.4213 | 0.0383 | 0.0247 |
| Zn7 | z | 0.4366 | -0.1535 | -0.8825 | -0.8942 | -0.0584 | 0.0058 |
| Zn8 | x | -1.1058 | 1.7911 | 1.7216 | 0.2490 | 0.0566 | -0.2005 |
| Zn8 | y | 0.6745 | 1.7373 | 1.4029 | 0.1857 | 0.4302 | -0.3064 |
| Zn8 | z | -1.3209 | -1.2683 | -1.8087 | 0.0840 | -0.4052 | 0.2381 |
| Sn1 | x | 3.6565 | 2.1071 | 2.0904 | 0.0077 | -1.0793 | 2.2796 |
| Sn1 | y | 3.4101 | 6.5455 | 0.2812 | -1.0709 | 0.2463 | 0.2676 |
| Sn1 | z | -1.5716 | -2.2197 | -0.6875 | 1.1697 | 1.4829 | 0.8597 |
| Sn2 | x | -5.3608 | -3.4139 | -10.9513 | -3.9661 | 0.7599 | 1.3559 |
| Sn2 | y | 2.8787 | 6.8738 | 6.9320 | 3.4158 | -0.8409 | -1.9534 |
| Sn2 | z | 1.5244 | 0.8662 | 1.6639 | 0.4292 | -3.9588 | -1.3237 |
| Sn3 | x | 2.2429 | 0.5237 | 0.1946 | -0.1693 | 0.0636 | -4.2141 |
| Sn3 | y | -4.5014 | -9.8508 | -5.8882 | -1.4077 | 0.4458 | 1.0531 |
| Sn3 | z | -0.1997 | -1.6128 | -2.8713 | -2.4185 | 0.8800 | 0.1811 |
| Sn4 | x | 6.6829 | 1.3903 | 5.3852 | -0.1447 | 0.7544 | -0.0801 |
| Sn4 | y | -0.6892 | 0.0805 | -5.2817 | -2.8162 | 0.5327 | 1.7016 |
| Sn4 | z | 1.0673 | -3.5140 | -2.8285 | -4.0463 | 6.0743 | 0.7424 |
| Sn5 | x | -4.9992 | -0.2973 | -0.6542 | 0.7762 | -0.8957 | 1.5497 |
| Sn5 | y | 2.1430 | 6.6299 | 5.8731 | 0.9667 | -0.4575 | -1.3404 |
| Sn5 | z | -0.5011 | 2.3758 | 5.3986 | 5.1667 | -1.3187 | 0.0282 |

Summing over the atoms with a mode's eigenvector, over the roots of the masses, gives its Raman tensor, in Å²/√amu. A degenerate mode has one for each partner.

| cm⁻¹ | Symmetry | xx | yy | zz | yz | xz | xy |
| --- | --- | --- | --- | --- | --- | --- | --- |
| 42.7 | A | -0.201 | 0.022 | -0.234 | -0.040 | 0.012 | 0.011 |
| 50.8 | A | -0.016 | 0.017 | -0.005 | 0.023 | -0.031 | 0.191 |
| 52.7 | A | -0.014 | 0.139 | -0.168 | -0.070 | 0.043 | 0.105 |
| 56.5 | A | -0.021 | 0.116 | -0.318 | -0.054 | 0.133 | 0.096 |
| 61.2 | A | 0.055 | 0.102 | 0.219 | 0.116 | 0.067 | -0.056 |
| 62.8 | A | 0.048 | -0.204 | 0.207 | 0.038 | -0.116 | 0.086 |
| 67.7 | A | -0.200 | -0.040 | -0.108 | 0.031 | 0.016 | 0.226 |
| 73.2 | A | 0.092 | 0.279 | 0.183 | 0.161 | 0.078 | 0.042 |
| 76.0 | A | -0.189 | -0.233 | -0.047 | -0.066 | 0.148 | 0.086 |
| 77.5 | A | 0.158 | 0.129 | 0.012 | -0.030 | 0.109 | -0.007 |
| 82.0 | A | -0.022 | -0.095 | -0.180 | 0.070 | 0.039 | -0.103 |
| 83.4 | A | 0.168 | -0.064 | 0.080 | -0.046 | 0.144 | -0.121 |
| 84.6 | A | 0.043 | -0.010 | 0.049 | 0.012 | -0.065 | -0.145 |
| 90.1 | A | -0.116 | 0.041 | 0.049 | 0.030 | -0.058 | -0.120 |
| 93.1 | A | -0.148 | -0.167 | -0.010 | -0.043 | 0.075 | 0.064 |
| 93.5 | A | 0.089 | -0.021 | 0.273 | 0.215 | -0.015 | -0.022 |
| 98.9 | A | 0.007 | 0.002 | -0.060 | -0.112 | 0.242 | -0.023 |
| 101.5 | A | -0.178 | 0.067 | 0.010 | 0.096 | -0.032 | 0.030 |
| 106.8 | A | -0.237 | -0.100 | -0.040 | 0.177 | -0.044 | -0.059 |
| 109.5 | A | -0.066 | 0.083 | 0.169 | 0.054 | -0.133 | -0.044 |
| 114.1 | A | -0.013 | -0.038 | 0.059 | 0.007 | -0.049 | 0.035 |
| 115.8 | A | 0.413 | 0.170 | -0.151 | -0.230 | 0.088 | -0.098 |
| 116.3 | A | -0.261 | 0.177 | -0.139 | 0.047 | -0.200 | 0.104 |
| 120.8 | A | -0.243 | -0.493 | -0.208 | -0.087 | 0.099 | 0.002 |
| 121.9 | A | 0.027 | 0.194 | 0.488 | 0.377 | -0.209 | 0.024 |
| 123.6 | A | 0.308 | 0.358 | 0.375 | 0.030 | -0.010 | 0.026 |
| 128.1 | A | 0.111 | -0.222 | -0.101 | -0.018 | 0.271 | 0.057 |
| 129.8 | A | -0.155 | 0.037 | -0.238 | -0.141 | -0.033 | 0.025 |
| 132.4 | A | 0.187 | -0.085 | 0.096 | -0.025 | 0.107 | 0.009 |
| 135.8 | A | -0.061 | 0.134 | 0.000 | -0.057 | 0.070 | 0.001 |
| 136.5 | A | 0.130 | -0.123 | 0.217 | 0.004 | 0.070 | 0.158 |
| 138.3 | A | 0.015 | 0.135 | 0.011 | -0.003 | -0.083 | -0.015 |
| 140.7 | A | -0.186 | -0.102 | -0.279 | 0.017 | -0.071 | -0.049 |
| 142.5 | A | 0.077 | -0.226 | -0.288 | -0.127 | -0.013 | -0.066 |
| 144.9 | A | -0.221 | -0.087 | -0.055 | -0.111 | 0.006 | -0.016 |
| 147.8 | A | -0.125 | 0.059 | 0.148 | 0.033 | -0.049 | -0.037 |
| 151.5 | A | -0.111 | 0.040 | 0.175 | 0.145 | -0.060 | -0.029 |
| 152.9 | A | 0.020 | -0.056 | -0.049 | -0.171 | 0.115 | -0.048 |
| 154.8 | A | -0.036 | 0.112 | 0.215 | 0.109 | 0.003 | -0.070 |
| 159.6 | A | -0.149 | -0.319 | -0.413 | -0.135 | 0.021 | -0.060 |
| 160.1 | A | -0.114 | -0.024 | -0.056 | 0.036 | -0.060 | -0.055 |
| 162.5 | A | -0.165 | 0.104 | -0.114 | 0.133 | -0.084 | -0.057 |
| 163.1 | A | -0.098 | 0.068 | -0.076 | -0.085 | 0.071 | -0.036 |
| 165.0 | A | -0.337 | -0.260 | 0.015 | -0.087 | 0.117 | 0.068 |
| 169.5 | A | 0.048 | -0.289 | -0.118 | -0.055 | 0.014 | -0.075 |
| 170.9 | A | -0.197 | -0.004 | 0.002 | 0.068 | 0.051 | 0.056 |
| 172.4 | A | 0.138 | 0.167 | 0.240 | 0.052 | -0.058 | -0.047 |
| 175.2 | A | 0.216 | 0.320 | 0.103 | 0.014 | -0.050 | -0.010 |
| 176.0 | A | -0.057 | -0.012 | -0.044 | 0.045 | -0.006 | 0.101 |
| 179.7 | A | -0.003 | -0.237 | -0.249 | -0.111 | -0.091 | -0.092 |
| 183.4 | A | -0.291 | -0.273 | -0.613 | -0.242 | 0.069 | 0.022 |
| 185.6 | A | 0.142 | 0.216 | -0.159 | -0.027 | -0.129 | 0.003 |
| 187.0 | A | -0.005 | 0.043 | 0.081 | -0.032 | -0.038 | 0.000 |
| 188.9 | A | 0.292 | 0.438 | 0.449 | 0.111 | 0.101 | -0.039 |
| 190.0 | A | 0.017 | 0.071 | -0.059 | 0.010 | 0.037 | -0.053 |
| 197.3 | A | 0.142 | 0.103 | 0.206 | -0.004 | 0.060 | -0.029 |
| 199.3 | A | -0.002 | -0.324 | -0.294 | -0.074 | 0.048 | -0.022 |
| 200.7 | A | 0.068 | -0.029 | -0.028 | -0.060 | 0.037 | -0.168 |
| 201.7 | A | 0.412 | 0.465 | 0.083 | 0.005 | -0.022 | -0.093 |
| 204.9 | A | 0.187 | 0.014 | 0.240 | -0.002 | -0.032 | 0.049 |
| 206.4 | A | -0.113 | -0.131 | -0.004 | 0.036 | -0.170 | -0.041 |
| 210.1 | A | 0.180 | 0.281 | 0.447 | 0.310 | -0.111 | 0.016 |
| 211.1 | A | 0.063 | 0.020 | 0.269 | -0.004 | -0.014 | -0.078 |
| 217.6 | A | -0.230 | -0.280 | -0.480 | -0.059 | -0.064 | 0.202 |
| 221.5 | A | -0.180 | -0.071 | -0.090 | 0.080 | 0.076 | 0.035 |
| 223.2 | A | -0.419 | -0.147 | -0.345 | -0.011 | -0.070 | 0.053 |
| 225.3 | A | -0.177 | -0.365 | -0.197 | -0.081 | -0.096 | -0.012 |
| 227.0 | A | -0.313 | -0.058 | -0.540 | -0.124 | -0.122 | -0.082 |
| 229.7 | A | -0.228 | -0.245 | -0.060 | 0.088 | -0.020 | 0.061 |
| 234.6 | A | -0.241 | 0.116 | -0.120 | 0.031 | -0.067 | -0.080 |
| 239.3 | A | 0.146 | 0.012 | -0.178 | 0.003 | 0.004 | 0.013 |
| 242.6 | A | 0.005 | 0.053 | 0.078 | -0.066 | 0.087 | -0.017 |
| 244.4 | A | -0.020 | 0.062 | -0.049 | -0.038 | -0.037 | -0.048 |
| 245.5 | A | -0.219 | 0.033 | 0.123 | 0.072 | 0.107 | 0.025 |
| 246.4 | A | 0.055 | -0.357 | -0.371 | -0.076 | -0.101 | 0.018 |
| 248.6 | A | 0.223 | 0.069 | 0.402 | 0.071 | 0.042 | -0.040 |
| 253.9 | A | -0.085 | 0.219 | -0.218 | 0.017 | -0.058 | 0.077 |
| 258.2 | A | -0.145 | -0.280 | -0.102 | 0.050 | -0.066 | 0.057 |
| 261.0 | A | -0.074 | -0.006 | -0.014 | -0.026 | 0.072 | -0.023 |
| 263.5 | A | -0.271 | -0.336 | -0.592 | -0.272 | 0.090 | 0.123 |
| 265.8 | A | 0.223 | -0.016 | 0.196 | -0.101 | 0.031 | -0.021 |
| 271.9 | A | 0.125 | 0.169 | 0.249 | 0.087 | -0.062 | -0.032 |
| 274.6 | A | 0.196 | 0.349 | 0.081 | -0.039 | 0.152 | 0.035 |
| 277.9 | A | 0.328 | 0.578 | 0.368 | 0.167 | -0.167 | -0.160 |
| 283.1 | A | 0.044 | 0.073 | 0.243 | 0.063 | -0.099 | -0.092 |
| 285.7 | A | -0.321 | -0.068 | -0.001 | -0.013 | -0.028 | 0.122 |
| 288.0 | A | -0.269 | -0.182 | 0.017 | 0.068 | -0.069 | 0.123 |
| 288.6 | A | -0.071 | -0.040 | -0.211 | -0.106 | 0.082 | -0.019 |
| 292.1 | A | -0.234 | 0.038 | -0.134 | 0.061 | 0.144 | 0.115 |
| 298.3 | A | -0.234 | -0.124 | -0.090 | 0.057 | -0.021 | 0.048 |
| 303.0 | A | 0.108 | 0.304 | 0.147 | 0.061 | -0.063 | -0.096 |
| 307.7 | A | -0.066 | -0.134 | -0.150 | 0.048 | -0.015 | 0.078 |
| 310.5 | A | 0.249 | -0.099 | 0.067 | 0.063 | 0.006 | 0.019 |
| 311.6 | A | 0.027 | -0.137 | -0.064 | -0.054 | -0.074 | -0.019 |
| 314.6 | A | 0.258 | -0.037 | 0.170 | 0.048 | -0.050 | 0.001 |
| 317.8 | A | 0.294 | 0.226 | -0.108 | 0.010 | -0.204 | 0.016 |
| 319.4 | A | -0.070 | -0.205 | -0.344 | -0.050 | -0.114 | -0.080 |
| 326.5 | A | 0.083 | -0.013 | -0.456 | -0.124 | -0.045 | -0.120 |
| 328.8 | A | -0.258 | -0.076 | 0.024 | 0.069 | 0.017 | 0.090 |
| 334.7 | A | 0.002 | 0.186 | 0.273 | 0.124 | -0.037 | -0.109 |
| 339.1 | A | -0.011 | 0.079 | 0.367 | 0.170 | -0.111 | -0.014 |
| 342.3 | A | 0.150 | 0.295 | 0.303 | 0.190 | 0.077 | -0.079 |
| 350.9 | A | -0.350 | -0.238 | -0.596 | -0.214 | -0.036 | -0.063 |
| 352.4 | A | 0.187 | 0.257 | 0.523 | 0.153 | -0.036 | -0.151 |
| 361.9 | A | 0.090 | 0.158 | -0.284 | -0.224 | 0.059 | -0.016 |
| 362.4 | A | 0.224 | 0.197 | -0.431 | -0.259 | -0.162 | -0.009 |
| 365.5 | A | 0.228 | 0.020 | 0.449 | 0.120 | 0.114 | 0.004 |
| 371.2 | A | 0.403 | 0.160 | 0.087 | -0.099 | -0.060 | -0.052 |
| 376.8 | A | 0.036 | 0.014 | -0.259 | -0.015 | -0.088 | -0.096 |
| 382.4 | A | 0.323 | 0.156 | 0.475 | 0.051 | -0.044 | 0.083 |
| 386.1 | A | -0.032 | -0.301 | -0.670 | -0.180 | 0.046 | 0.118 |
| 395.0 | A | -0.229 | -0.264 | -0.105 | 0.021 | 0.082 | 0.012 |
| 396.8 | A | -0.057 | 0.153 | -0.134 | -0.165 | 0.061 | -0.037 |
| 397.1 | A | -0.020 | -0.322 | -0.164 | -0.041 | 0.042 | 0.142 |
| 403.5 | A | 0.203 | 0.587 | 0.148 | 0.162 | -0.110 | -0.128 |
| 405.6 | A | -0.071 | -0.351 | -0.160 | -0.103 | 0.038 | 0.056 |
| 409.9 | A | 0.037 | 0.327 | 0.053 | -0.091 | 0.097 | 0.065 |
| 414.1 | A | 0.071 | 0.198 | -0.060 | 0.134 | 0.054 | -0.166 |
| 421.6 | A | 0.156 | -0.176 | 0.012 | -0.060 | 0.010 | -0.025 |
| 427.8 | A | 0.050 | -0.114 | 0.315 | 0.102 | 0.013 | -0.029 |
| 430.6 | A | 0.118 | -0.333 | -0.172 | -0.034 | 0.050 | 0.049 |
| 435.3 | A | -0.002 | -0.052 | 0.132 | 0.007 | 0.068 | -0.035 |
| 437.1 | A | -0.096 | -0.484 | 0.220 | 0.185 | 0.116 | 0.075 |
| 438.5 | A | -0.047 | -0.231 | 0.016 | -0.077 | 0.064 | -0.045 |
| 444.4 | A | 0.134 | -0.277 | 0.077 | 0.032 | 0.048 | 0.097 |
| 447.4 | A | 0.045 | 0.307 | 0.452 | 0.038 | 0.092 | -0.037 |
| 452.5 | A | 0.188 | 0.491 | 0.044 | -0.142 | -0.036 | -0.169 |
| 458.1 | A | 0.313 | 0.464 | 0.768 | 0.342 | 0.066 | 0.053 |
| 461.9 | A | -0.133 | -0.378 | -0.307 | -0.274 | 0.101 | 0.053 |
| 465.3 | A | -0.140 | 0.262 | 0.769 | 0.377 | 0.050 | -0.051 |
| 468.3 | A | -0.194 | -0.052 | 0.383 | 0.188 | -0.013 | -0.121 |
| 472.9 | A | -0.216 | -0.101 | -0.369 | -0.452 | 0.097 | -0.023 |
| 484.3 | A | -0.175 | -0.508 | 0.344 | 0.276 | -0.111 | 0.049 |
| 496.6 | A | 0.143 | 0.296 | -0.303 | -0.022 | -0.076 | -0.033 |
| 502.0 | A | -0.002 | -0.161 | 0.243 | 0.044 | -0.046 | 0.052 |
| 505.7 | A | -0.237 | -0.677 | -1.197 | -0.544 | 0.050 | 0.048 |
| 507.1 | A | -0.183 | -0.232 | -0.667 | -0.322 | 0.015 | -0.032 |
| 508.3 | A | -0.020 | -0.036 | 0.889 | 0.382 | -0.043 | 0.003 |
| 517.8 | A | 0.096 | 0.415 | 0.548 | 0.216 | -0.038 | -0.007 |
| 521.4 | A | 0.255 | 0.627 | 1.103 | 0.462 | 0.003 | -0.121 |
| 528.7 | A | -0.174 | 0.234 | -0.310 | -0.011 | -0.032 | 0.023 |
| 530.5 | A | -0.340 | -0.541 | -0.554 | -0.117 | -0.020 | 0.045 |
| 533.8 | A | 0.130 | 0.075 | 0.528 | 0.149 | -0.091 | 0.036 |
| 547.5 | A | 0.061 | -0.016 | 0.318 | 0.171 | -0.023 | -0.057 |
| 572.3 | A | -0.126 | -0.464 | -0.521 | -0.097 | 0.044 | 0.006 |
| 591.4 | A | -0.365 | -0.522 | -0.482 | -0.293 | -0.016 | 0.011 |
| 596.1 | A | -0.081 | 0.044 | 0.386 | -0.008 | -0.105 | 0.030 |

## The lines of a powder

A powder sees only a tensor's mean a and its anisotropy γ, summed in squares over any partners. The activity, here for each primitive cell, is 45a² + 7γ², and the depolarisation ratio is 3γ²/(45a² + 4γ²), which is 0.75 unless the mode keeps the whole symmetry. For the strongest line, at 43 cm⁻¹ (A), a² = 0.0189 and γ² = 0.0638 Å⁴/amu, so 45a² + 7γ² = 1.30. A line's area is the activity times (ν₀ − ν)⁴ (n + 1)/ν, where ν₀ is the laser's 18,797 cm⁻¹ and n is the mode's occupation, here 4.399 at 300 K. These modes include polar ones. Light that is sent straight back makes a wave along its own path, whose field mixes those modes and moves some of their scattering to other frequencies. So the waves were found for 300 directions, and each one's scattering was shared among the modes that it is made of, with a weight of 1/(1 + (Δ/15 cm⁻¹)⁴) for its distance Δ from each. That usually lowers a polar line's activity, and mixing can raise it. The depolarisation ratios are those of the plain tensors. For this line the activity that is seen becomes 1.26. As the share of the light that is sent straight back, this line's is 18.0 × 10⁻⁹ per cm and steradian.

| cm⁻¹ | Symmetry | a² | γ² | Activity (Å⁴/amu) | Activity seen | Depolarisation | Area (strongest = 100) | Kinetic energy and motion |
| --- | --- | --- | --- | --- | --- | --- | --- | --- |
| 42.7 | A | 0.0189 | 0.0638 | 1.30 | 1.26 | 0.17 | 100.0 | Sn 48%, Zn 23%, F 22% |
| 50.8 | A | 0 | 0.114 | 0.801 | 0.780 | 0.75 | 44.7 | Zn 37%, Sn 32%, F 26% |
| 52.7 | A | 0.0002 | 0.124 | 0.875 | 0.827 | 0.74 | 44.1 | Sn 55%, Zn 21%, F 20% |
| 56.5 | A | 0.0055 | 0.237 | 1.91 | 1.90 | 0.59 | 88.9 | Sn 64%, Zn 21% |
| 61.2 | A | 0.0157 | 0.0844 | 1.30 | 1.34 | 0.24 | 54.1 | Sn 54%, F 22%, Zn 18% |
| 62.8 | A | 0.0003 | 0.196 | 1.38 | 1.30 | 0.74 | 50.0 | Sn 47%, Zn 28%, F 20% |
| 67.7 | A | 0.0135 | 0.176 | 1.84 | 1.90 | 0.40 | 63.5 | Sn 52%, Zn 27%, F 16% |
| 73.2 | A | 0.0340 | 0.128 | 2.42 | 2.33 | 0.19 | 67.4 | Zn 41%, Sn 40% |
| 76.0 | A | 0.0245 | 0.129 | 2.01 | 2.14 | 0.24 | 57.7 | Sn 50%, F 22%, Zn 22% |
| 77.5 | A | 0.0100 | 0.0566 | 0.846 | 0.805 | 0.25 | 20.9 | Sn 50%, F 30% |
| 82.0 | A | 0.0098 | 0.0698 | 0.928 | 0.955 | 0.29 | 22.4 | Sn 46%, Zn 37% |
| 83.4 | A | 0.0038 | 0.154 | 1.25 | 1.19 | 0.59 | 27.0 | Sn 36%, F 33%, Zn 27% |
| 84.6 | A | 0.0007 | 0.0796 | 0.590 | 0.548 | 0.68 | 12.1 | Zn 38%, Sn 30%, F 25% |
| 90.1 | A | 0.0001 | 0.0825 | 0.581 | 0.711 | 0.74 | 14.0 | Zn 35%, Sn 32%, F 24% |
| 93.1 | A | 0.0118 | 0.0570 | 0.928 | 0.902 | 0.23 | 16.8 | Zn 41%, Sn 31%, F 21% |
| 93.5 | A | 0.0130 | 0.207 | 2.03 | 1.99 | 0.44 | 36.8 | Zn 34%, Sn 33%, F 27% |
| 98.9 | A | 0.0003 | 0.219 | 1.54 | 1.41 | 0.74 | 23.5 | Sn 42%, Zn 30%, F 22% |
| 101.5 | A | 0.0011 | 0.0828 | 0.630 | 0.705 | 0.65 | 11.2 | Zn 41%, Sn 27%, F 27% |
| 106.8 | A | 0.0158 | 0.141 | 1.70 | 1.64 | 0.33 | 23.8 | F 42%, Zn 31%, Sn 22% |
| 109.5 | A | 0.0039 | 0.110 | 0.945 | 1.46 | 0.54 | 20.2 | Zn 45%, F 24%, Sn 24% |
| 114.1 | A | 0 | 0.0186 | 0.131 | 1.08 | 0.75 | 13.9 | F 49%, Zn 35% |
| 115.8 | A | 0.0207 | 0.450 | 4.08 | 2.64 | 0.49 | 33.3 | F 57%, Sn 21% |
| 116.3 | A | 0.0055 | 0.312 | 2.43 | 2.88 | 0.63 | 35.9 | Zn 41%, F 35%, Sn 16% |
| 120.8 | A | 0.0989 | 0.125 | 5.33 | 5.80 | 0.08 | 67.7 | F 37%, Zn 30%, Sn 28% |
| 121.9 | A | 0.0560 | 0.724 | 7.59 | 6.05 | 0.40 | 69.5 | F 48%, Sn 28%, Zn 21% |
| 123.6 | A | 0.120 | 0.0087 | 5.48 | 5.67 | 0.00 | 63.4 | F 55%, Zn 31% |
| 128.1 | A | 0.0050 | 0.316 | 2.44 | 2.38 | 0.64 | 25.0 | F 55%, Sn 27% |
| 129.8 | A | 0.0141 | 0.124 | 1.50 | 1.94 | 0.33 | 19.9 | F 56%, Zn 28% |
| 132.4 | A | 0.0043 | 0.0943 | 0.855 | 0.722 | 0.49 | 7.2 | F 60%, Zn 29% |
| 135.8 | A | 0.0006 | 0.0544 | 0.408 | 0.681 | 0.67 | 6.5 | F 45%, Zn 35% |
| 136.5 | A | 0.0056 | 0.184 | 1.54 | 1.38 | 0.56 | 12.9 | F 59%, Zn 24% |
| 138.3 | A | 0.0029 | 0.0363 | 0.384 | 0.842 | 0.40 | 7.8 | F 63%, Zn 25% |
| 140.7 | A | 0.0357 | 0.0465 | 1.93 | 1.41 | 0.08 | 12.6 | F 74% |
| 142.5 | A | 0.0211 | 0.176 | 2.19 | 1.99 | 0.32 | 17.4 | F 56%, Zn 30% |
| 144.9 | A | 0.0146 | 0.0612 | 1.09 | 1.14 | 0.20 | 9.7 | F 65%, Zn 24% |
| 147.8 | A | 0.0008 | 0.0726 | 0.543 | 0.552 | 0.67 | 4.5 | F 78% |
| 151.5 | A | 0.0012 | 0.138 | 1.02 | 1.02 | 0.68 | 8.0 | F 69%, Zn 18% |
| 152.9 | A | 0.0008 | 0.139 | 1.01 | 0.829 | 0.70 | 6.4 | F 67%, Zn 19% |
| 154.8 | A | 0.0094 | 0.0985 | 1.11 | 1.03 | 0.36 | 7.8 | F 73%, Zn 21% |
| 159.6 | A | 0.0863 | 0.120 | 4.73 | 3.53 | 0.08 | 25.4 | F 59%, Zn 27% |
| 160.1 | A | 0.0042 | 0.0302 | 0.399 | 1.54 | 0.29 | 11.0 | F 64%, Zn 26% |
| 162.5 | A | 0.0034 | 0.146 | 1.17 | 1.19 | 0.59 | 8.3 | F 64%, Zn 27% |
| 163.1 | A | 0.0013 | 0.0648 | 0.510 | 1.29 | 0.61 | 8.9 | F 52%, Zn 36% |
| 165.0 | A | 0.0377 | 0.181 | 2.96 | 2.04 | 0.22 | 13.8 | F 62% |
| 169.5 | A | 0.0143 | 0.111 | 1.42 | 1.37 | 0.31 | 8.9 | F 69%, Zn 18% |
| 170.9 | A | 0.0044 | 0.0698 | 0.685 | 0.903 | 0.44 | 5.8 | F 51%, Zn 31% |
| 172.4 | A | 0.0330 | 0.0332 | 1.72 | 1.86 | 0.06 | 11.7 | F 50%, Zn 30% |
| 175.2 | A | 0.0453 | 0.0435 | 2.34 | 1.85 | 0.06 | 11.4 | F 62%, Zn 26% |
| 176.0 | A | 0.0014 | 0.0387 | 0.335 | 0.876 | 0.53 | 5.3 | F 59%, Zn 28% |
| 179.7 | A | 0.0265 | 0.145 | 2.21 | 2.70 | 0.25 | 15.9 | F 59%, Zn 22% |
| 183.4 | A | 0.154 | 0.302 | 9.04 | 6.61 | 0.11 | 37.7 | F 63%, Zn 15% |
| 185.6 | A | 0.0044 | 0.171 | 1.40 | 1.63 | 0.58 | 9.1 | F 74% |
| 187.0 | A | 0.0016 | 0.0130 | 0.162 | 1.37 | 0.32 | 7.6 | F 73%, Zn 16% |
| 188.9 | A | 0.155 | 0.0945 | 7.62 | 5.25 | 0.04 | 28.5 | F 70% |
| 190.0 | A | 0.0001 | 0.0255 | 0.183 | 1.68 | 0.72 | 9.1 | F 68%, Zn 25% |
| 197.3 | A | 0.0227 | 0.0216 | 1.17 | 1.15 | 0.06 | 5.8 | F 72%, Zn 17% |
| 199.3 | A | 0.0427 | 0.120 | 2.76 | 2.71 | 0.15 | 13.4 | F 70%, Zn 17% |
| 200.7 | A | 0 | 0.109 | 0.762 | 1.30 | 0.75 | 6.4 | F 66%, Zn 20% |
| 201.7 | A | 0.103 | 0.156 | 5.70 | 5.01 | 0.09 | 24.4 | F 57%, Zn 28% |
| 204.9 | A | 0.0216 | 0.0523 | 1.34 | 2.82 | 0.13 | 13.4 | Zn 47%, F 43% |
| 206.4 | A | 0.0068 | 0.110 | 1.08 | 1.99 | 0.44 | 9.3 | F 57%, Zn 34% |
| 210.1 | A | 0.0915 | 0.380 | 6.78 | 4.80 | 0.20 | 21.9 | F 64%, Zn 20% |
| 211.1 | A | 0.0137 | 0.0718 | 1.12 | 1.68 | 0.24 | 7.6 | F 64%, Zn 24% |
| 217.6 | A | 0.109 | 0.198 | 6.29 | 4.38 | 0.10 | 18.9 | F 56%, Zn 21%, Sn 19% |
| 221.5 | A | 0.0130 | 0.0503 | 0.937 | 1.98 | 0.19 | 8.3 | F 69%, Zn 20% |
| 223.2 | A | 0.0922 | 0.0828 | 4.73 | 3.59 | 0.06 | 14.8 | F 64%, Zn 19% |
| 225.3 | A | 0.0607 | 0.0796 | 3.29 | 3.55 | 0.08 | 14.5 | F 68%, Zn 15% |
| 227.0 | A | 0.0921 | 0.285 | 6.14 | 4.11 | 0.16 | 16.5 | F 72% |
| 229.7 | A | 0.0316 | 0.0668 | 1.89 | 2.88 | 0.12 | 11.4 | F 67%, Zn 22% |
| 234.6 | A | 0.0067 | 0.135 | 1.24 | 1.50 | 0.48 | 5.7 | F 68%, Zn 19% |
| 239.3 | A | 0 | 0.0797 | 0.560 | 0.845 | 0.75 | 3.1 | F 72% |
| 242.6 | A | 0.0021 | 0.0411 | 0.380 | 0.706 | 0.48 | 2.6 | F 72% |
| 244.4 | A | 0 | 0.0253 | 0.177 | 0.938 | 0.75 | 3.4 | F 58%, Zn 28% |
| 245.5 | A | 0.0004 | 0.146 | 1.04 | 1.05 | 0.73 | 3.7 | F 66%, Zn 23% |
| 246.4 | A | 0.0503 | 0.225 | 3.84 | 3.77 | 0.21 | 13.3 | F 55%, Zn 29% |
| 248.6 | A | 0.0535 | 0.109 | 3.17 | 1.74 | 0.12 | 6.1 | F 76% |
| 253.9 | A | 0.0008 | 0.179 | 1.29 | 1.39 | 0.72 | 4.7 | F 78% |
| 258.2 | A | 0.0309 | 0.0559 | 1.78 | 1.82 | 0.10 | 6.0 | F 80% |
| 261.0 | A | 0.0010 | 0.0230 | 0.204 | 0.195 | 0.51 | 0.6 | F 76% |
| 263.5 | A | 0.160 | 0.379 | 9.84 | 9.43 | 0.13 | 30.0 | F 61%, Zn 22% |
| 265.8 | A | 0.0181 | 0.0860 | 1.42 | 3.10 | 0.22 | 9.7 | F 69% |
| 271.9 | A | 0.0328 | 0.0493 | 1.82 | 2.28 | 0.09 | 6.9 | F 69% |
| 274.6 | A | 0.0436 | 0.131 | 2.88 | 2.56 | 0.16 | 7.6 | F 63%, Mg 19% |
| 277.9 | A | 0.180 | 0.298 | 10.2 | 8.64 | 0.10 | 25.3 | F 71% |
| 283.1 | A | 0.0144 | 0.101 | 1.36 | 1.45 | 0.29 | 4.1 | F 77% |
| 285.7 | A | 0.0169 | 0.134 | 1.70 | 1.34 | 0.31 | 3.8 | F 77% |
| 288.0 | A | 0.0209 | 0.138 | 1.91 | 1.52 | 0.28 | 4.2 | F 77% |
| 288.6 | A | 0.0115 | 0.0801 | 1.08 | 1.21 | 0.29 | 3.4 | F 76% |
| 292.1 | A | 0.0121 | 0.170 | 1.73 | 1.54 | 0.42 | 4.2 | F 83% |
| 298.3 | A | 0.0223 | 0.0350 | 1.25 | 1.44 | 0.09 | 3.8 | F 75% |
| 303.0 | A | 0.0348 | 0.0830 | 2.15 | 2.01 | 0.13 | 5.2 | F 71% |
| 307.7 | A | 0.0137 | 0.0317 | 0.837 | 0.862 | 0.13 | 2.2 | F 80%; stretches Zn–F |
| 310.5 | A | 0.0052 | 0.104 | 0.962 | 0.972 | 0.48 | 2.4 | F 65%, Mg 16% |
| 311.6 | A | 0.0033 | 0.0465 | 0.476 | 0.785 | 0.42 | 1.9 | F 62%, Mg 20% |
| 314.6 | A | 0.0170 | 0.0833 | 1.35 | 1.54 | 0.23 | 3.7 | F 71% |
| 317.8 | A | 0.0188 | 0.265 | 2.70 | 2.58 | 0.42 | 6.2 | F 71% |
| 319.4 | A | 0.0427 | 0.122 | 2.78 | 2.90 | 0.15 | 6.9 | F 76%; stretches Zn–F |
| 326.5 | A | 0.0166 | 0.344 | 3.16 | 2.28 | 0.49 | 5.2 | F 72% |
| 328.8 | A | 0.0107 | 0.101 | 1.19 | 1.39 | 0.34 | 3.2 | F 77% |
| 334.7 | A | 0.0236 | 0.143 | 2.06 | 2.96 | 0.26 | 6.6 | F 71%, O 16% |
| 339.1 | A | 0.0211 | 0.242 | 2.64 | 2.04 | 0.38 | 4.4 | F 67%, Mg 18% |
| 342.3 | A | 0.0622 | 0.167 | 3.97 | 2.61 | 0.14 | 5.6 | F 78% |
| 350.9 | A | 0.156 | 0.254 | 8.79 | 6.73 | 0.09 | 13.9 | F 71% |
| 352.4 | A | 0.104 | 0.237 | 6.33 | 6.81 | 0.13 | 14.0 | F 71%; stretches Zn–F |
| 361.9 | A | 0.0001 | 0.332 | 2.33 | 3.19 | 0.75 | 6.3 | F 43%, Mg 28%, O 23% |
| 362.4 | A | 0 | 0.692 | 4.84 | 4.67 | 0.75 | 9.2 | F 76% |
| 365.5 | A | 0.0540 | 0.221 | 3.98 | 3.85 | 0.20 | 7.5 | F 58%, Mg 30%; stretches Mg–F |
| 371.2 | A | 0.0469 | 0.130 | 3.02 | 2.87 | 0.15 | 5.5 | F 60%, Mg 27% |
| 376.8 | A | 0.0049 | 0.133 | 1.15 | 3.05 | 0.53 | 5.7 | F 68%, Mg 21%; stretches Zn–F and Mg–F |
| 382.4 | A | 0.101 | 0.111 | 5.32 | 4.35 | 0.07 | 7.9 | Mg 50%, F 35% |
| 386.1 | A | 0.112 | 0.453 | 8.20 | 6.25 | 0.20 | 11.2 | F 62%, Mg 23%; stretches Mg–F |
| 395.0 | A | 0.0397 | 0.0430 | 2.09 | 2.06 | 0.07 | 3.6 | F 58%, Mg 31%; stretches Mg–F |
| 396.8 | A | 0.0002 | 0.163 | 1.15 | 1.44 | 0.74 | 2.5 | F 58%, Mg 33%; stretches Mg–F |
| 397.1 | A | 0.0284 | 0.139 | 2.25 | 3.06 | 0.23 | 5.3 | F 65%, Mg 23%; stretches Mg–F |
| 403.5 | A | 0.0978 | 0.336 | 6.75 | 6.18 | 0.18 | 10.4 | F 52%, O 27%, Mg 15% |
| 405.6 | A | 0.0377 | 0.107 | 2.44 | 1.90 | 0.15 | 3.2 | F 59%, Mg 25% |
| 409.9 | A | 0.0193 | 0.146 | 1.89 | 1.66 | 0.30 | 2.7 | F 63%, Mg 20%; stretches Mg–F |
| 414.1 | A | 0.0049 | 0.194 | 1.58 | 1.39 | 0.59 | 2.3 | F 49%, Mg 42% |
| 421.6 | A | 0 | 0.0961 | 0.673 | 0.742 | 0.75 | 1.2 | F 45%, O 38% |
| 427.8 | A | 0.0070 | 0.175 | 1.54 | 1.54 | 0.52 | 2.4 | F 43%, Mg 33%, O 20%; stretches Mg–F |
| 430.6 | A | 0.0166 | 0.175 | 1.97 | 1.63 | 0.36 | 2.5 | F 54%, Mg 24%, O 19%; stretches Mg–F |
| 435.3 | A | 0.0007 | 0.0446 | 0.343 | 0.903 | 0.64 | 1.4 | F 69%, Mg 17%; stretches Zn–F and Mg–F |
| 437.1 | A | 0.0144 | 0.534 | 4.39 | 2.78 | 0.58 | 4.2 | F 53%, O 26%, Mg 17%; stretches Mg–F and Zn–F |
| 438.5 | A | 0.0076 | 0.0858 | 0.944 | 1.82 | 0.37 | 2.7 | F 65%, Mg 17%; stretches Mg–F and Zn–F |
| 444.4 | A | 0.0005 | 0.187 | 1.33 | 2.38 | 0.73 | 3.5 | F 67%; stretches Zn–F |
| 447.4 | A | 0.0719 | 0.162 | 4.37 | 3.90 | 0.12 | 5.7 | F 65%, O 18%; stretches Mg–F and Zn–F |
| 452.5 | A | 0.0581 | 0.306 | 4.76 | 4.57 | 0.24 | 6.6 | F 63%, O 22%; stretches Zn–F |
| 458.1 | A | 0.265 | 0.533 | 15.7 | 11.1 | 0.11 | 15.7 | F 68%, O 16%; stretches Zn–F and Mg–F |
| 461.9 | A | 0.0742 | 0.312 | 5.53 | 7.51 | 0.20 | 10.5 | F 65%; stretches Mg–F and Zn–F |
| 465.3 | A | 0.0882 | 1.06 | 11.4 | 10.3 | 0.39 | 14.3 | F 65%, O 20%; stretches Mg–F and Zn–F |
| 468.3 | A | 0.0021 | 0.421 | 3.04 | 5.01 | 0.71 | 6.9 | F 65%; stretches Zn–F |
| 472.9 | A | 0.0523 | 0.696 | 7.23 | 4.63 | 0.41 | 6.3 | F 47%, O 39% |
| 484.3 | A | 0.0128 | 0.828 | 6.37 | 4.76 | 0.64 | 6.2 | F 68%, Mg 16%; stretches Mg–F and Zn–F |
| 496.6 | A | 0.0021 | 0.313 | 2.28 | 2.70 | 0.70 | 3.4 | F 79%; stretches Zn–F and Mg–F |
| 502.0 | A | 0.0007 | 0.144 | 1.04 | 5.20 | 0.71 | 6.5 | F 55%, O 25%, Mg 16%; stretches Mg–F |
| 505.7 | A | 0.495 | 1.60 | 33.5 | 21.5 | 0.17 | 26.6 | F 64%, O 21%; stretches Mg–F and Zn–F |
| 507.1 | A | 0.130 | 0.527 | 9.55 | 15.7 | 0.20 | 19.3 | F 65%, O 17%; stretches Mg–F |
| 508.3 | A | 0.0770 | 1.28 | 12.4 | 10.8 | 0.45 | 13.2 | F 64%, O 16%, Mg 16%; stretches Mg–F and Zn–F |
| 517.8 | A | 0.125 | 0.306 | 7.76 | 14.7 | 0.13 | 17.6 | F 63%, Mg 28%; stretches Mg–F |
| 521.4 | A | 0.438 | 1.23 | 28.3 | 17.0 | 0.15 | 20.2 | F 56%, O 29% |
| 528.7 | A | 0.0070 | 0.245 | 2.03 | 2.67 | 0.57 | 3.1 | F 48%, Mg 35%; stretches Mg–F |
| 530.5 | A | 0.229 | 0.0916 | 10.9 | 8.05 | 0.03 | 9.3 | F 50%, O 30%, Mg 16%; stretches Mg–F and Zn–F |
| 533.8 | A | 0.0595 | 0.278 | 4.63 | 3.83 | 0.22 | 4.4 | F 50%, Mg 45%; stretches Mg–F |
| 547.5 | A | 0.0146 | 0.192 | 2.00 | 3.60 | 0.40 | 4.0 | O 52%, F 28% |
| 572.3 | A | 0.137 | 0.171 | 7.37 | 8.32 | 0.07 | 8.7 | O 83% |
| 591.4 | A | 0.208 | 0.278 | 11.3 | 9.41 | 0.08 | 9.5 | O 83% |
| 596.1 | A | 0.0135 | 0.211 | 2.09 | 2.12 | 0.44 | 2.1 | O 83% |

The Raman tensors are static ones, which hold for a laser well below the crystal's electronic transitions. On its k-mesh, r²SCAN+rVV10 gives a gap of 3.22 eV and a smallest direct gap of 3.23 eV. The r²SCAN run for the field gives a gap of 3.29 eV on its own mesh. HSE06 gives 3.92 eV, on the mesh of its run in a field. The laser's 2.33 eV is 0.89 eV below the smallest calculated gap, where the approach to resonance can already strengthen some lines more than others.

These gaps are only a guide to where absorption starts, since semilocal functionals tend to make gaps too small, a k-mesh can miss the band edges, and excitons are left out. The modes' frequencies and symmetries don't depend on the laser, but the strengths are those of scattering far from resonance, and a spectrum measured with this laser may have different ones.

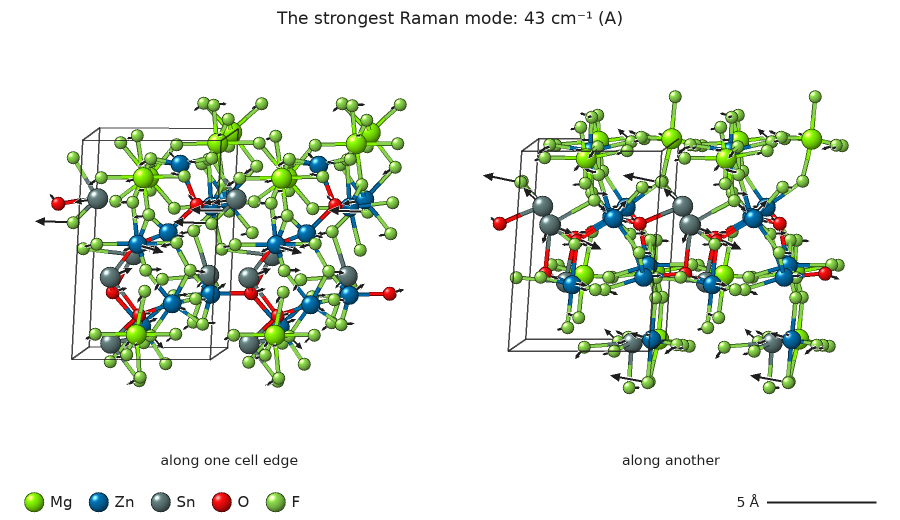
The strongest Raman mode of polymorph F1 of Mg5Zn8Sn5O4F28, at 43 cm⁻¹ (A). Its kinetic energy and motion: Sn 48%, Zn 23%, F 22%. The arrows give the atoms' displacements, much enlarged and seen along two edges of the cell. Those under 15% of the largest are left out.

With each line a Lorentzian of 6 cm⁻¹, an assumed width, the spectrum's peaks are as follows, in % of the tallest.

| cm⁻¹ | Height |
| --- | --- |
| 43 | 57.1 |
| 56 | 74.6 |
| 62 | 73.0 |
| 68 | 60.5 |
| 74 | 69.4 |
| 82 | 45.0 |
| 93 | 40.9 |
| 98 | 29.8 |
| 122 | 100.0 |
| 136 | 27.7 |
| 141 | 27.0 |
| 160 | 30.2 |
| 172 | 22.1 |
| 175 | 22.1 |
| 184 | 34.3 |
| 188 | 31.9 |
| 201 | 29.0 |
| 210 | 23.7 |
| 218 | 19.2 |
| 225 | 25.0 |
| 246 | 14.8 |
| 264 | 21.0 |
| 278 | 17.4 |
| 298 | 4.9 |
| 303 | 5.2 |
| 318 | 8.4 |
| 327 | 6.0 |
| 335 | 6.1 |
| 342 | 6.4 |
| 352 | 14.4 |
| 362 | 11.2 |
| 371 | 6.1 |
| 377 | 6.0 |
| 386 | 8.7 |
| 397 | 7.2 |
| 404 | 8.0 |
| 422 | 2.1 |
| 430 | 3.5 |
| 438 | 5.3 |
| 448 | 6.2 |
| 459 | 12.6 |
| 462 | 12.7 |
| 465 | 13.1 |
| 484 | 4.7 |
| 507 | 27.9 |
| 520 | 15.8 |
| 530 | 8.7 |
| 548 | 2.8 |
| 572 | 4.6 |
| 592 | 5.1 |

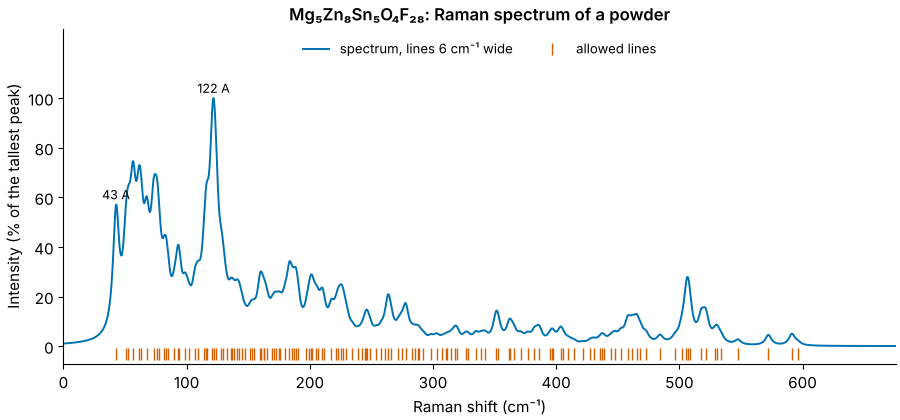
The Stokes Raman spectrum of a powder of polymorph F1 of Mg5Zn8Sn5O4F28, for a laser at 532 nm and 300 K, with resonance left out, with an assumed width of 6 cm⁻¹. The ticks mark every real line that symmetry allows.

## Error bars

The program's bound of 0.338 Å² is 3% of the largest slope, 11 Å². An area goes as a slope's square, so the strongest lines' areas are within about 7%, and weak lines' less well.

The error bars are numerical, and rounded up. They leave out the functional's own error, which is usually the larger, and all effects of temperature.

```
Our DFT code, r²SCAN, the Raman tensors by third-order perturbation theory: 50 atoms (P1 at rest), 3×2×2 k-points, 500 eV, 9.3 min on one NVIDIA GB200 GPU
```

## Limits

The polarisability is the static one. Widths are assumed, and overtones and longitudinal lines are left out.
